# The search for the structures of NaCuAgAuO2

The nominal charges in NaCuAgAuO2 are Na +1, Cu +1, Ag +1, Au +1 and O -2. A search relaxed 33750 starts, in cells of up to 54 atoms, and found 3369 distinct states, numbered from the lowest. These energies come from a learned interatomic potential, not from DFT, and are for static structures at zero pressure. They are in meV per atom above the lowest state. A structure is given by its space group, its conventional cell in Å and degrees, and one atom of each site, with its Wyckoff position and fractional coordinates. Wave vectors and meshes refer to the primitive cell that was calculated, which isn't always the one printed. An atom's neighbours are those within 1.2 times the distance of its nearest, with each distance scaled by the two atoms' covalent radii, and any within the sum of those radii.

## The course of the search

Of the states, 8 lie within 5 meV/atom of the lowest, 45 within 10, 168 within 25, 371 within 50 and 1671 within 100. After the first search, 3 more lineages each began from starts of their own, and then all were merged. Before the merger the first search ended at +0.3 meV/atom, and the others at +63.0, +59.9 and +60.9. No start reached the lowest state directly: it came from changing or reordering another, so a lower state may well exist. Within 50 meV/atom of it, starts reached 357 states, 229 of them only once and 14 twice. By the Chao1 estimate about 1740 more in that range were missed.

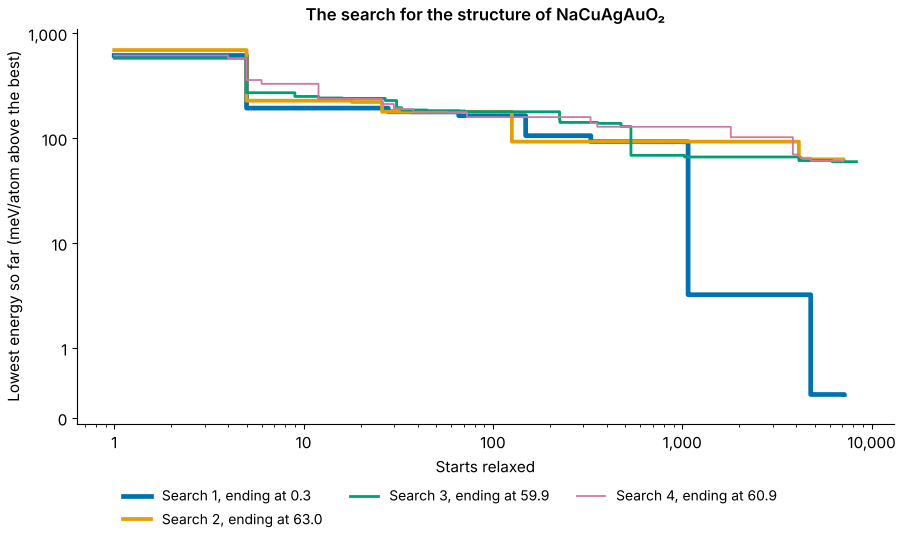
The lowest energy against the number of starts in 4 independent searches, which ended at 0.3, 63.0, 59.9 and 60.9 meV/atom above the lowest state. They were then merged, and 3,960 more starts, not shown, lowered it by 0.3 meV/atom. The energy axis is linear up to 1 meV/atom and logarithmic above.

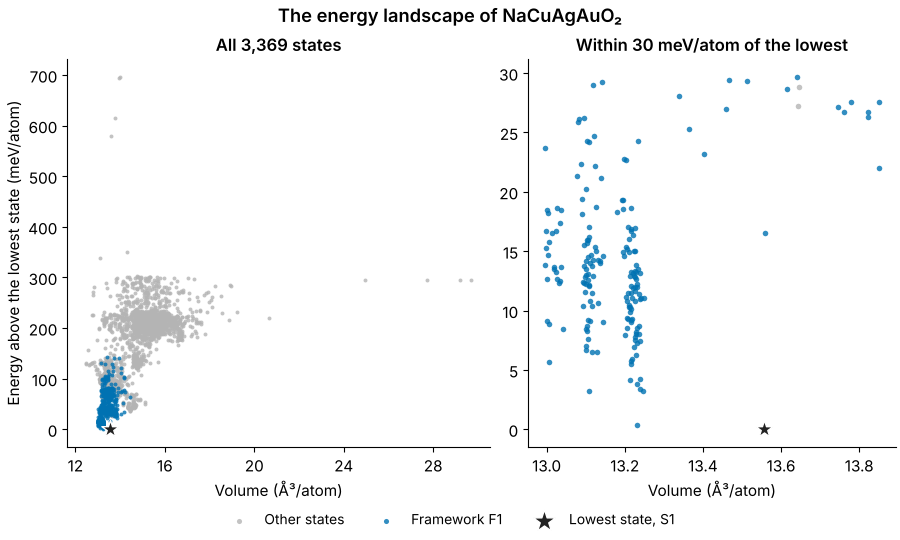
The energy and volume of the 3,369 states that the search relaxed fully, of which 188 lie within 30 meV/atom of the lowest. The lowest, S1, has space group P1 and 13.56 Å³/atom. Only the lower starts were followed to the end, so high states are under-counted. A framework's colour marks any state that loosely matches its geometry, in a cell of any size.

## The low-lying structures

S1, with 48 atoms in the cell that was calculated:
P1; a 5.618, b 6.554, c 19.564, α 89.1, β 90.0, γ 64.6
Na 0.323 0.614 0.301
Na 0.445 0.869 0.442
Na 0.676 0.407 0.707
Na 0.563 0.133 0.570
Na 0.829 0.601 0.300
Na 0.945 0.869 0.442
Na 0.059 0.141 0.570
Na 0.184 0.395 0.707
Cu 0.432 0.897 0.734
Cu 0.575 0.111 0.276
Cu 0.693 0.373 0.432
Cu 0.312 0.635 0.577
Cu 0.932 0.897 0.734
Cu 0.075 0.111 0.276
Cu 0.194 0.373 0.432
Cu 0.812 0.635 0.577
Ag 0.559 0.142 0.850
Ag 0.447 0.865 0.160
Ag 0.315 0.632 0.852
Ag 0.693 0.375 0.158
Ag 0.060 0.142 0.850
Ag 0.947 0.865 0.160
Ag 0.815 0.632 0.852
Ag 0.192 0.375 0.158
Au 0.439 0.882 0.952
Au 0.568 0.125 0.057
Au 0.690 0.381 0.953
Au 0.317 0.627 0.057
Au 0.939 0.883 0.952
Au 0.068 0.125 0.057
Au 0.190 0.380 0.953
Au 0.817 0.626 0.057
O 0.441 0.898 0.276
O 0.543 0.174 0.446
O 0.455 0.836 0.562
O 0.586 0.110 0.734
O 0.708 0.323 0.272
O 0.343 0.573 0.417
O 0.657 0.432 0.591
O 0.277 0.685 0.738
O 0.921 0.898 0.276
O 0.042 0.175 0.446
O 0.967 0.836 0.561
O 0.065 0.110 0.734
O 0.229 0.323 0.272
O 0.844 0.572 0.417
O 0.169 0.431 0.591
O 0.799 0.684 0.738
Na has 5 O at 2.26–2.43 Å; Cu has 4 O at 1.84–1.93 Å; Ag has 1 O at 2.24–2.29 Å.
Volume 13.56 Å³/atom. Energy 0.0 meV/atom.
By those neighbours, the Na polyhedra share corners and edges with one another and form chains; the Cu polyhedra share edges with one another and form chains; no two Ag share an anion; no two Au share an anion. All the bonds between cations and anions together form isolated groups and sheets.

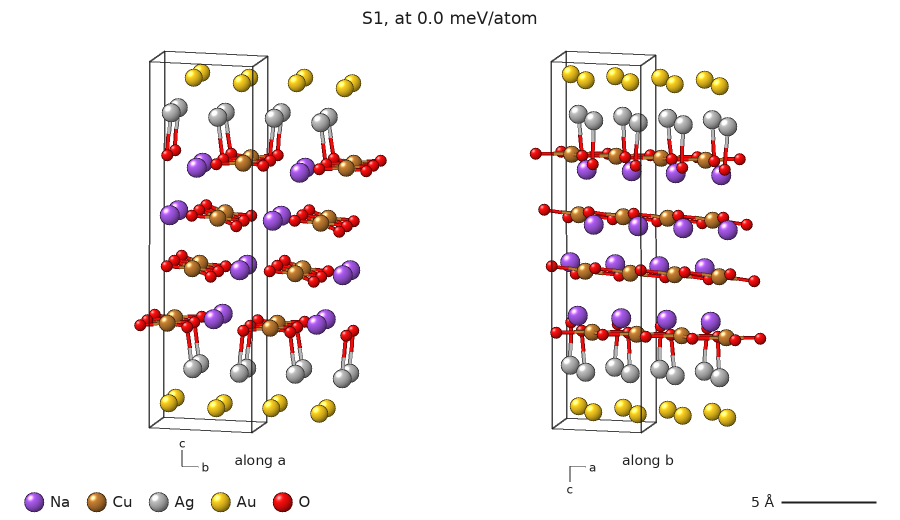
S1, at 0.0 meV/atom, seen along a (left) and along b (right), with its conventional cell outlined. The bonds of Na are left out.

S2, with 24 atoms in the cell that was calculated:
P21/m; a 5.995, b 2.817, c 18.804, α 90.0, β 90.9, γ 90.0
Na 2e 0.403 0.750 0.298
Na 2e 0.129 0.250 0.428
Cu 2e 0.103 0.250 0.721
Cu 2e 0.633 0.250 0.432
Ag 2e 0.863 0.750 0.839
Ag 2e 0.374 0.750 0.844
Au 2e 0.119 0.250 0.946
Au 2e 0.626 0.250 0.947
O 2e 0.110 0.250 0.283
O 2e 0.830 0.750 0.443
O 2e 0.685 0.250 0.272
O 2e 0.434 0.750 0.420
Na has 5 or 6 O at 2.26–2.73 Å; Cu has 4 O at 1.85–1.90 Å; Ag has 1 O at 2.21–2.31 Å.
Volume 13.23 Å³/atom. Energy +0.3 meV/atom.
By those neighbours, the Na polyhedra share edges with one another and form chains; the Cu polyhedra share edges with one another and form chains; no two Ag share an anion; no two Au share an anion. All the bonds between cations and anions together form isolated groups and sheets.

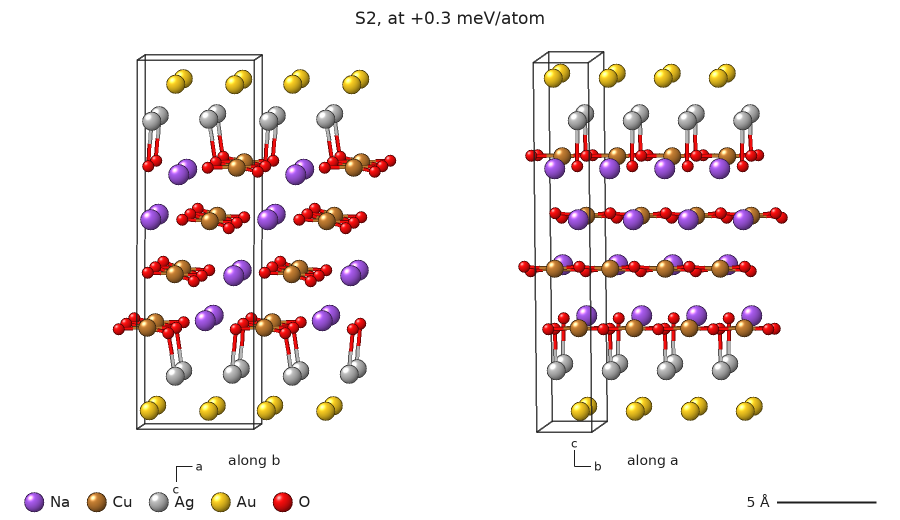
S2, at +0.3 meV/atom, seen along b (left) and along a (right), with its conventional cell outlined. The bonds of Na are left out.

S3, with 24 atoms in the cell that was calculated:
Pm; a 6.000, b 2.822, c 18.581, α 90.0, β 90.5, γ 90.0
Na 1b 0.257 0.500 0.199
Na 1a 0.979 0.000 0.073
Na 1b 0.246 0.500 0.930
Na 1a 0.522 0.000 0.799
Cu 1a 0.016 0.000 0.781
Cu 1b 0.752 0.500 0.216
Cu 1a 0.485 0.000 0.072
Cu 1b 0.749 0.500 0.934
Ag 1b 0.259 0.500 0.661
Ag 1a 0.997 0.000 0.336
Ag 1b 0.747 0.500 0.656
Ag 1a 0.493 0.000 0.342
Au 1a 0.005 0.000 0.554
Au 1b 0.243 0.500 0.444
Au 1a 0.496 0.000 0.552
Au 1b 0.752 0.500 0.446
O 1a 0.967 0.000 0.213
O 1b 0.283 0.500 0.069
O 1a 0.948 0.000 0.944
O 1b 0.229 0.500 0.785
O 1a 0.539 0.000 0.224
O 1b 0.683 0.500 0.076
O 1a 0.550 0.000 0.923
O 1b 0.804 0.500 0.773
Na has 5 or 6 O at 2.25–2.70 Å; Cu has 4 O at 1.85–1.91 Å; Ag has 1 O at 2.20–2.30 Å.
Volume 13.11 Å³/atom. Energy +3.2 meV/atom.
By those neighbours, the Na polyhedra share corners and edges with one another and form chains; the Cu polyhedra share edges with one another and form chains; no two Ag share an anion; no two Au share an anion. All the bonds between cations and anions together form isolated groups and sheets.

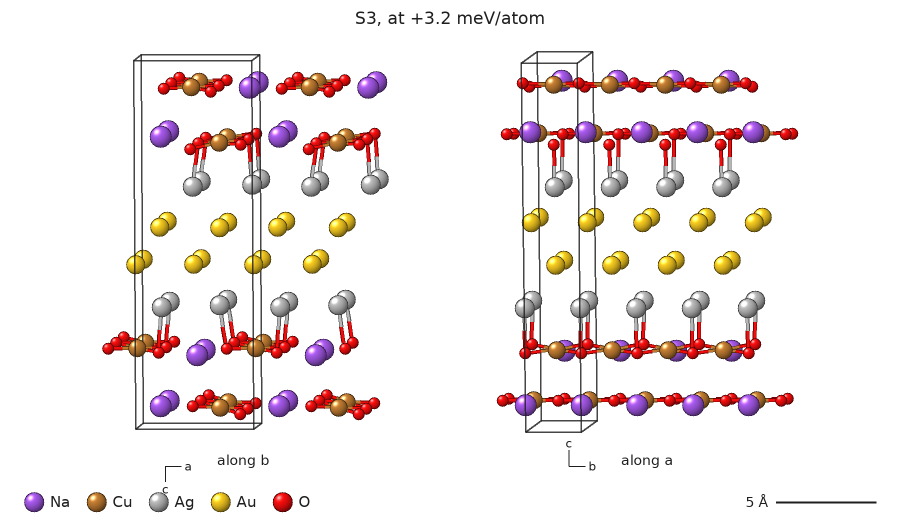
S3, at +3.2 meV/atom, seen along b (left) and along a (right), with its conventional cell outlined. The bonds of Na are left out.

S4, with 48 atoms in the cell that was calculated:
P1; a 5.627, b 6.609, c 19.101, α 87.1, β 81.5, γ 64.8
Na 0.040 0.193 0.704
Na 0.217 0.471 0.572
Na 0.408 0.731 0.431
Na 0.586 0.007 0.299
Na 0.535 0.204 0.704
Na 0.718 0.471 0.572
Na 0.908 0.730 0.430
Na 0.091 0.997 0.299
Cu 0.349 0.497 0.282
Cu 0.275 0.704 0.723
Cu 0.469 0.968 0.571
Cu 0.156 0.233 0.432
Cu 0.850 0.497 0.282
Cu 0.775 0.704 0.723
Cu 0.969 0.968 0.571
Cu 0.656 0.233 0.433
Ag 0.296 0.226 0.159
Ag 0.330 0.970 0.846
Ag 0.542 0.731 0.162
Ag 0.585 0.464 0.843
Ag 0.471 0.478 0.056
Ag 0.829 0.974 0.846
Ag 0.039 0.737 0.163
Ag 0.086 0.463 0.843
Au 0.724 0.973 0.056
Au 0.402 0.225 0.949
Au 0.799 0.221 0.157
Au 0.155 0.718 0.949
Au 0.225 0.973 0.056
Au 0.902 0.224 0.949
Au 0.972 0.479 0.056
Au 0.654 0.720 0.949
O 0.123 0.492 0.720
O 0.324 0.770 0.559
O 0.301 0.431 0.444
O 0.500 0.708 0.286
O 0.427 0.915 0.729
O 0.114 0.166 0.583
O 0.511 0.035 0.420
O 0.199 0.287 0.277
O 0.642 0.493 0.720
O 0.824 0.770 0.558
O 0.801 0.431 0.445
O 0.983 0.708 0.287
O 0.907 0.914 0.729
O 0.614 0.167 0.583
O 0.011 0.034 0.421
O 0.718 0.286 0.273
Na has 5 or 6 O at 2.25–2.74 Å (uncounted ones from 2.79); Cu has 4 O at 1.85–1.94 Å; Ag has 0 or 1 O at 2.23–2.36 Å; Au has 0 or 1 O at 2.22 Å.
Volume 13.25 Å³/atom. Energy +3.3 meV/atom.
By those neighbours, the Na polyhedra share corners and edges with one another and form chains; the Cu polyhedra share edges with one another and form chains; no two Ag share an anion; no two Au share an anion. All the bonds between cations and anions together form isolated groups and sheets.

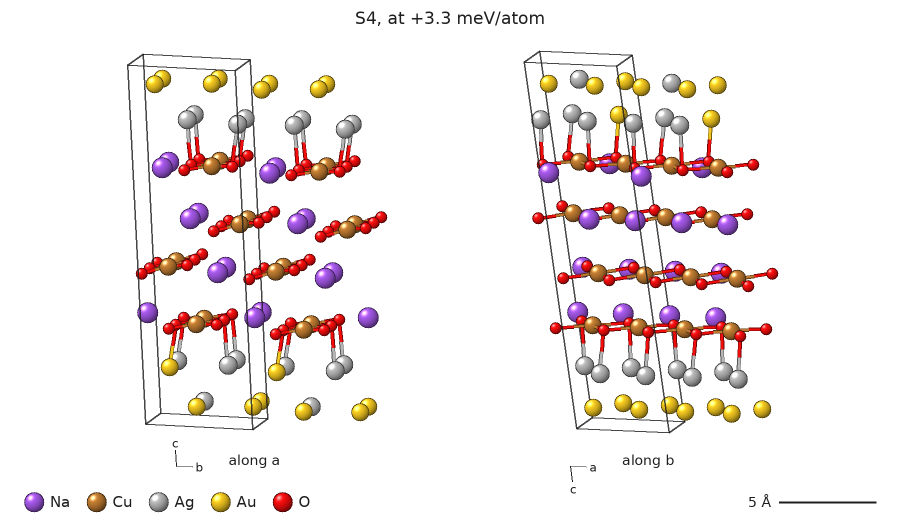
S4, at +3.3 meV/atom, seen along a (left) and along b (right), with its conventional cell outlined. The bonds of Na are left out.

S5, with 48 atoms in the cell that was calculated:
P1; a 5.622, b 6.608, c 19.109, α 85.6, β 81.6, γ 64.8
Na 0.950 0.418 0.704
Na 0.905 0.141 0.572
Na 0.853 0.882 0.431
Na 0.808 0.606 0.299
Na 0.455 0.407 0.704
Na 0.403 0.141 0.572
Na 0.355 0.883 0.429
Na 0.302 0.618 0.299
Cu 0.061 0.116 0.282
Cu 0.696 0.907 0.723
Cu 0.653 0.644 0.570
Cu 0.104 0.380 0.432
Cu 0.561 0.116 0.282
Cu 0.196 0.907 0.722
Cu 0.154 0.643 0.570
Cu 0.604 0.380 0.432
Ag 0.493 0.873 0.162
Ag 0.765 0.151 0.841
Ag 0.237 0.388 0.158
Ag 0.519 0.638 0.846
Ag 0.417 0.636 0.054
Ag 0.268 0.146 0.842
Ag 0.743 0.380 0.158
Ag 0.019 0.637 0.846
Au 0.168 0.132 0.056
Au 0.591 0.892 0.948
Au 0.996 0.872 0.159
Au 0.844 0.386 0.949
Au 0.666 0.131 0.056
Au 0.091 0.892 0.947
Au 0.915 0.634 0.054
Au 0.345 0.384 0.949
O 0.851 0.118 0.718
O 0.810 0.842 0.559
O 0.947 0.182 0.444
O 0.904 0.906 0.286
O 0.538 0.697 0.729
O 0.996 0.445 0.583
O 0.761 0.578 0.420
O 0.220 0.326 0.275
O 0.333 0.119 0.718
O 0.311 0.842 0.558
O 0.447 0.182 0.445
O 0.423 0.906 0.288
O 0.057 0.697 0.729
O 0.497 0.444 0.583
O 0.260 0.579 0.420
O 0.699 0.327 0.275
Na has 5 or 6 O at 2.25–2.75 Å (uncounted ones from 2.76); Cu has 4 O at 1.84–1.93 Å; Ag has 0 or 1 O at 2.23–2.38 Å; Au has 0 or 1 O at 2.41 Å.
Volume 13.24 Å³/atom. Energy +3.4 meV/atom.
By those neighbours, the Na polyhedra share corners and edges with one another and form chains; the Cu polyhedra share edges with one another and form chains; no two Ag share an anion; no two Au share an anion. All the bonds between cations and anions together form isolated groups and sheets.

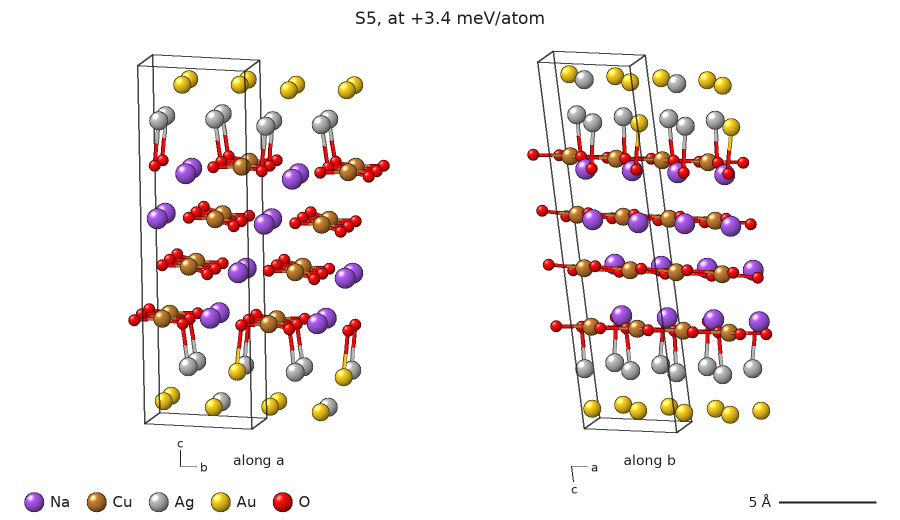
S5, at +3.4 meV/atom, seen along a (left) and along b (right), with its conventional cell outlined. The bonds of Na are left out.

S6, with 48 atoms in the cell that was calculated:
P1; a 5.626, b 6.613, c 19.070, α 87.1, β 81.5, γ 64.8
Na 0.633 0.417 0.296
Na 0.955 0.142 0.427
Na 0.264 0.883 0.569
Na 0.586 0.605 0.701
Na 0.137 0.408 0.296
Na 0.455 0.142 0.427
Na 0.763 0.883 0.570
Na 0.081 0.616 0.701
Cu 0.821 0.116 0.719
Cu 0.396 0.908 0.279
Cu 0.702 0.645 0.430
Cu 0.516 0.380 0.567
Cu 0.322 0.116 0.719
Cu 0.897 0.908 0.279
Cu 0.202 0.645 0.430
Cu 0.016 0.380 0.567
Ag 0.633 0.873 0.839
Ag 0.083 0.150 0.160
Ag 0.376 0.383 0.843
Ag 0.132 0.873 0.839
Ag 0.948 0.636 0.946
Ag 0.589 0.140 0.160
Ag 0.875 0.383 0.843
Ag 0.343 0.635 0.156
Au 0.701 0.131 0.945
Au 0.516 0.890 0.053
Au 0.845 0.632 0.154
Au 0.771 0.383 0.052
Au 0.202 0.127 0.945
Au 0.018 0.890 0.053
Au 0.448 0.635 0.946
Au 0.272 0.382 0.052
O 0.030 0.119 0.284
O 0.348 0.843 0.441
O 0.871 0.182 0.556
O 0.189 0.905 0.715
O 0.765 0.697 0.270
O 0.558 0.447 0.418
O 0.661 0.578 0.580
O 0.453 0.326 0.726
O 0.546 0.119 0.283
O 0.847 0.843 0.442
O 0.371 0.182 0.556
O 0.670 0.905 0.715
O 0.246 0.697 0.273
O 0.058 0.446 0.418
O 0.160 0.579 0.579
O 0.973 0.326 0.726
Na has 5 or 6 O at 2.25–2.75 Å; Cu has 4 O at 1.85–1.94 Å; Ag has 0 or 1 O at 2.24–2.35 Å; Au has 0 or 1 O at 2.22 Å.
Volume 13.23 Å³/atom. Energy +3.8 meV/atom.
By those neighbours, the Na polyhedra share edges with one another and form chains; the Cu polyhedra share edges with one another and form chains; no two Ag share an anion; no two Au share an anion. All the bonds between cations and anions together form isolated groups and sheets.

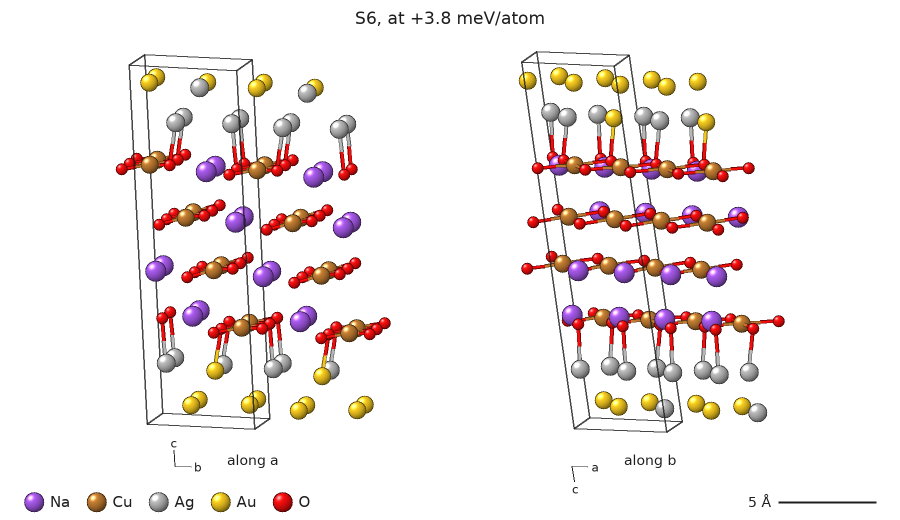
S6, at +3.8 meV/atom, seen along a (left) and along b (right), with its conventional cell outlined. The bonds of Na are left out.

S7, with 48 atoms in the cell that was calculated:
Pm; a 5.999, b 2.819, c 37.510, α 90.0, β 90.7, γ 90.0
Na 1a 0.607 0.000 0.353
Na 1b 0.882 0.500 0.288
Na 1a 0.141 0.000 0.215
Na 1b 0.416 0.500 0.150
Na 1a 0.613 0.000 0.852
Na 1b 0.889 0.500 0.787
Na 1a 0.147 0.000 0.715
Na 1b 0.420 0.500 0.650
Cu 1b 0.910 0.500 0.141
Cu 1a 0.113 0.000 0.362
Cu 1b 0.378 0.500 0.286
Cu 1a 0.645 0.000 0.217
Cu 1b 0.915 0.500 0.641
Cu 1a 0.119 0.000 0.862
Cu 1b 0.385 0.500 0.785
Cu 1a 0.651 0.000 0.717
Ag 1a 0.151 0.000 0.082
Ag 1b 0.874 0.500 0.421
Ag 1a 0.640 0.000 0.079
Ag 1b 0.381 0.500 0.424
Ag 1b 0.888 0.500 0.529
Ag 1b 0.878 0.500 0.921
Ag 1a 0.145 0.000 0.583
Ag 1b 0.390 0.500 0.923
Au 1b 0.896 0.500 0.028
Au 1a 0.127 0.000 0.475
Au 1b 0.388 0.500 0.028
Au 1a 0.629 0.000 0.579
Au 1a 0.636 0.000 0.475
Au 1a 0.134 0.000 0.974
Au 1b 0.381 0.500 0.528
Au 1a 0.641 0.000 0.975
O 1b 0.900 0.500 0.360
O 1a 0.181 0.000 0.280
O 1b 0.842 0.500 0.223
O 1a 0.123 0.000 0.143
O 1b 0.325 0.500 0.366
O 1a 0.576 0.000 0.292
O 1b 0.446 0.500 0.211
O 1a 0.698 0.000 0.137
O 1b 0.906 0.500 0.859
O 1a 0.187 0.000 0.779
O 1b 0.849 0.500 0.723
O 1a 0.128 0.000 0.644
O 1b 0.331 0.500 0.865
O 1a 0.583 0.000 0.791
O 1b 0.454 0.500 0.711
O 1a 0.701 0.000 0.637
Na has 5 or 6 O at 2.26–2.73 Å; Cu has 4 O at 1.85–1.91 Å; Ag has 0 or 1 O at 2.20–2.32 Å; Au has 0 or 1 O at 2.18 Å.
Volume 13.21 Å³/atom. Energy +4.2 meV/atom.
By those neighbours, the Na polyhedra share edges with one another and form chains; the Cu polyhedra share edges with one another and form chains; no two Ag share an anion; no two Au share an anion. All the bonds between cations and anions together form isolated groups and sheets.

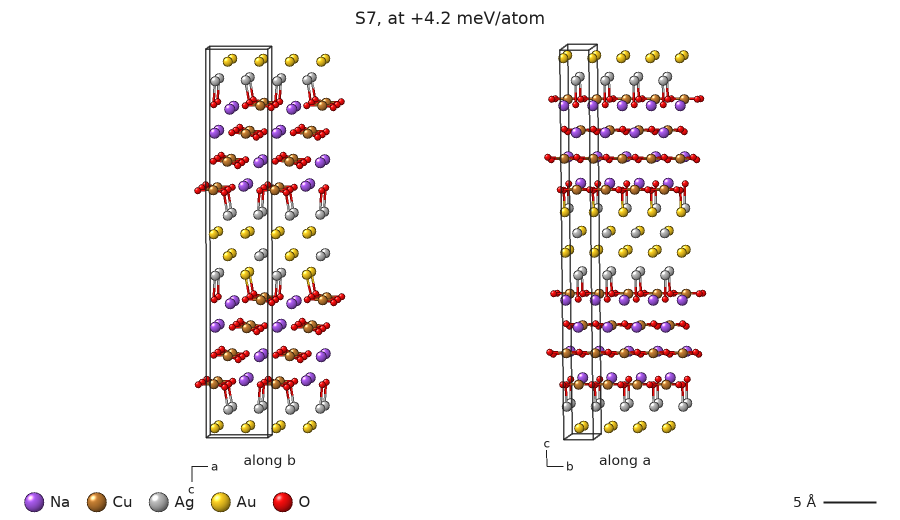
S7, at +4.2 meV/atom, seen along b (left) and along a (right), with its conventional cell outlined. The bonds of Na are left out.

S8, with 48 atoms in the cell that was calculated:
P1; a 5.627, b 6.610, c 19.092, α 85.7, β 81.5, γ 64.8
Na 0.673 0.605 0.298
Na 0.725 0.871 0.429
Na 0.773 0.130 0.571
Na 0.825 0.397 0.702
Na 0.179 0.594 0.298
Na 0.223 0.871 0.430
Na 0.274 0.131 0.571
Na 0.320 0.408 0.703
Cu 0.567 0.898 0.720
Cu 0.933 0.105 0.279
Cu 0.974 0.368 0.431
Cu 0.524 0.633 0.569
Cu 0.066 0.898 0.720
Cu 0.433 0.105 0.279
Cu 0.475 0.368 0.431
Cu 0.023 0.633 0.569
Ag 0.635 0.140 0.839
Ag 0.862 0.864 0.160
Ag 0.038 0.121 0.053
Ag 0.111 0.373 0.156
Ag 0.138 0.133 0.840
Ag 0.363 0.864 0.160
Ag 0.890 0.625 0.843
Ag 0.610 0.373 0.156
Au 0.462 0.881 0.946
Au 0.388 0.626 0.845
Au 0.715 0.375 0.947
Au 0.785 0.627 0.053
Au 0.961 0.881 0.946
Au 0.538 0.119 0.053
Au 0.213 0.376 0.947
Au 0.285 0.625 0.054
O 0.795 0.893 0.283
O 0.817 0.170 0.443
O 0.680 0.831 0.557
O 0.704 0.109 0.715
O 0.071 0.315 0.273
O 0.631 0.568 0.419
O 0.867 0.434 0.581
O 0.427 0.687 0.728
O 0.277 0.893 0.283
O 0.318 0.170 0.443
O 0.180 0.832 0.557
O 0.221 0.109 0.716
O 0.590 0.315 0.273
O 0.132 0.567 0.419
O 0.367 0.435 0.581
O 0.910 0.688 0.725
Na has 5 or 6 O at 2.25–2.74 Å (uncounted ones from 2.76); Cu has 4 O at 1.85–1.94 Å; Ag has 0 or 1 O at 2.24–2.35 Å; Au has 0 or 1 O at 2.22 Å.
Volume 13.24 Å³/atom. Energy +4.3 meV/atom.
By those neighbours, the Na polyhedra share corners and edges with one another and form chains; the Cu polyhedra share edges with one another and form chains; no two Ag share an anion; no two Au share an anion. All the bonds between cations and anions together form isolated groups and sheets.

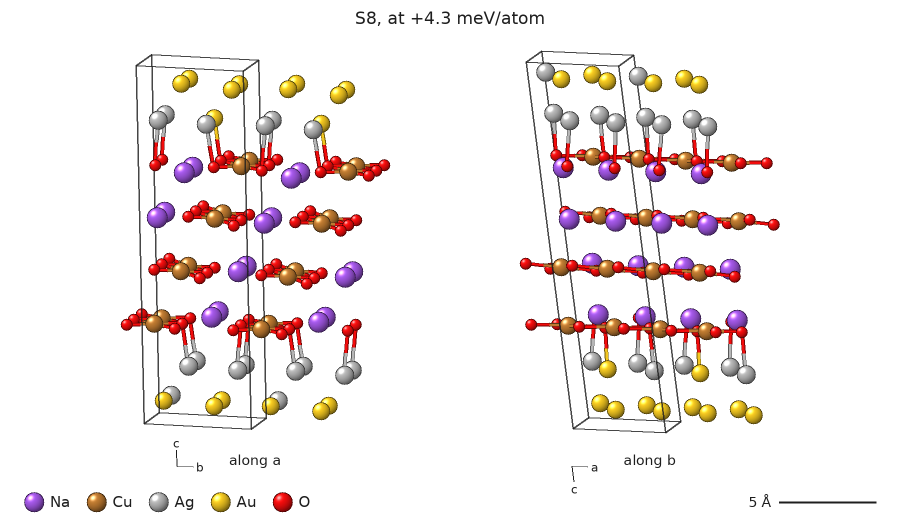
S8, at +4.3 meV/atom, seen along a (left) and along b (right), with its conventional cell outlined. The bonds of Na are left out.

S9, with 48 atoms in the cell that was calculated:
Pm; a 12.002, b 2.818, c 19.617, α 90.0, β 107.0, γ 90.0
Na 1a 0.948 0.000 0.299
Na 1b 0.150 0.500 0.428
Na 1a 0.851 0.000 0.573
Na 1b 0.053 0.500 0.702
Na 1a 0.447 0.000 0.297
Na 1b 0.650 0.500 0.428
Na 1a 0.351 0.000 0.572
Na 1b 0.552 0.500 0.703
Cu 1b 0.308 0.500 0.720
Cu 1a 0.691 0.000 0.279
Cu 1b 0.900 0.500 0.432
Cu 1a 0.101 0.000 0.568
Cu 1b 0.810 0.500 0.721
Cu 1a 0.191 0.000 0.279
Cu 1b 0.400 0.500 0.431
Cu 1a 0.601 0.000 0.569
Ag 1a 0.987 0.000 0.838
Ag 1b 0.012 0.500 0.161
Ag 1a 0.234 0.000 0.845
Ag 1b 0.764 0.500 0.156
Ag 1a 0.839 0.000 0.053
Ag 1a 0.485 0.000 0.838
Ag 1b 0.511 0.500 0.159
Ag 1b 0.263 0.500 0.154
Au 1b 0.414 0.500 0.946
Au 1a 0.589 0.000 0.054
Au 1b 0.158 0.500 0.947
Au 1b 0.911 0.500 0.945
Au 1a 0.082 0.000 0.053
Au 1a 0.731 0.000 0.843
Au 1b 0.660 0.500 0.947
Au 1a 0.339 0.000 0.052
O 1b 0.088 0.500 0.285
O 1a 0.806 0.000 0.443
O 1b 0.194 0.500 0.557
O 1a 0.914 0.000 0.715
O 1b 0.794 0.500 0.273
O 1a 0.993 0.000 0.421
O 1b 0.008 0.500 0.580
O 1a 0.207 0.000 0.728
O 1b 0.586 0.500 0.282
O 1a 0.307 0.000 0.443
O 1b 0.694 0.500 0.557
O 1a 0.411 0.000 0.714
O 1b 0.293 0.500 0.271
O 1a 0.493 0.000 0.419
O 1b 0.508 0.500 0.580
O 1a 0.707 0.000 0.729
Na has 5 or 6 O at 2.26–2.74 Å; Cu has 4 O at 1.85–1.91 Å; Ag has 0 or 1 O at 2.21–2.32 Å; Au has 0 or 1 O at 2.18 Å.
Volume 13.22 Å³/atom. Energy +5.5 meV/atom.
By those neighbours, the Na polyhedra share edges with one another and form chains; the Cu polyhedra share edges with one another and form chains; no two Ag share an anion; no two Au share an anion. All the bonds between cations and anions together form isolated groups and sheets.

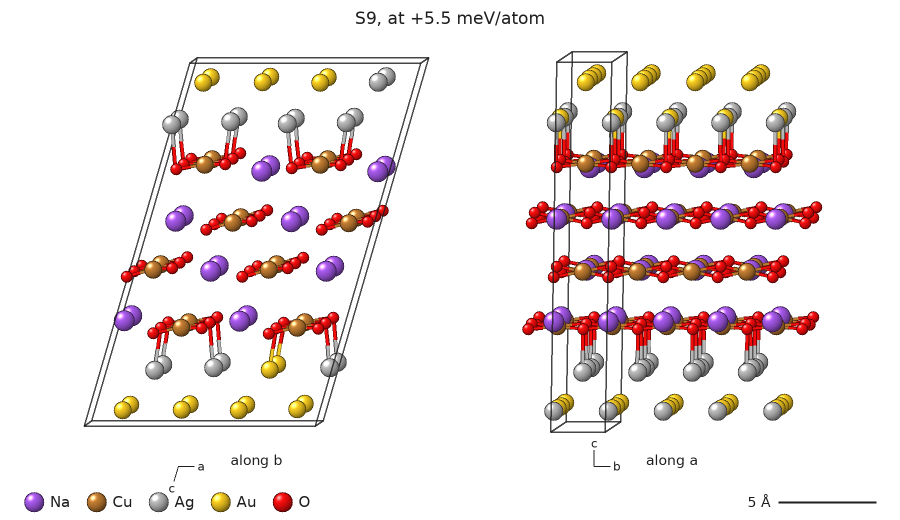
S9, at +5.5 meV/atom, seen along b (left) and along a (right), with its conventional cell outlined. The bonds of Na are left out.

S10, with 24 atoms in the cell that was calculated:
P21/m; a 6.003, b 2.827, c 18.396, α 90.0, β 90.1, γ 90.0
Na 2e 0.360 0.750 0.803
Na 2e 0.636 0.250 0.930
Cu 2e 0.134 0.250 0.214
Cu 2e 0.130 0.250 0.931
Ag 2e 0.873 0.750 0.342
Ag 2e 0.624 0.250 0.664
Au 2e 0.130 0.250 0.447
Au 2e 0.620 0.250 0.444
O 2e 0.651 0.250 0.789
O 2e 0.332 0.750 0.933
O 2e 0.922 0.750 0.223
O 2e 0.931 0.750 0.926
Na has 5 or 6 O at 2.26–2.60 Å; Cu has 4 O at 1.85–1.91 Å; Ag has 1 O at 2.20–2.29 Å.
Volume 13.01 Å³/atom. Energy +5.7 meV/atom.
By those neighbours, the Na polyhedra share corners and edges with one another and form chains; the Cu polyhedra share edges with one another and form chains; no two Ag share an anion; no two Au share an anion. All the bonds between cations and anions together form isolated groups and sheets.

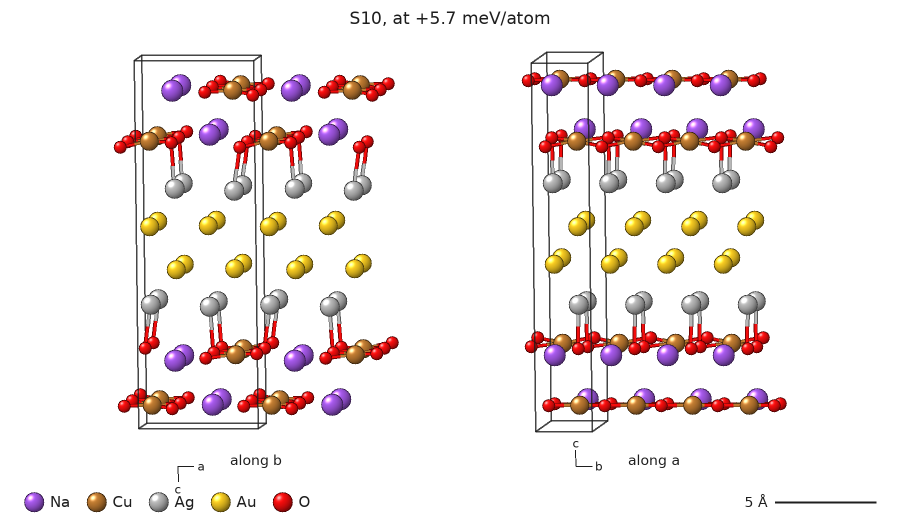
S10, at +5.7 meV/atom, seen along b (left) and along a (right), with its conventional cell outlined. The bonds of Na are left out.

S11, with 48 atoms in the cell that was calculated:
Pm; a 11.999, b 2.819, c 19.621, α 90.0, β 107.0, γ 90.0
Na 1a 0.946 0.000 0.298
Na 1b 0.148 0.500 0.428
Na 1a 0.850 0.000 0.572
Na 1b 0.051 0.500 0.701
Na 1a 0.446 0.000 0.298
Na 1b 0.648 0.500 0.428
Na 1a 0.350 0.000 0.573
Na 1b 0.552 0.500 0.703
Cu 1b 0.307 0.500 0.720
Cu 1a 0.689 0.000 0.279
Cu 1b 0.898 0.500 0.432
Cu 1a 0.100 0.000 0.568
Cu 1b 0.809 0.500 0.721
Cu 1a 0.189 0.000 0.279
Cu 1b 0.398 0.500 0.432
Cu 1a 0.600 0.000 0.569
Ag 1a 0.985 0.000 0.839
Ag 1b 0.010 0.500 0.160
Ag 1b 0.410 0.500 0.946
Ag 1a 0.232 0.000 0.843
Ag 1b 0.763 0.500 0.156
Ag 1a 0.485 0.000 0.838
Ag 1b 0.509 0.500 0.160
Ag 1b 0.261 0.500 0.156
Au 1a 0.583 0.000 0.054
Au 1b 0.160 0.500 0.946
Au 1a 0.837 0.000 0.053
Au 1b 0.912 0.500 0.946
Au 1a 0.084 0.000 0.053
Au 1a 0.730 0.000 0.845
Au 1b 0.655 0.500 0.947
Au 1a 0.338 0.000 0.053
O 1b 0.085 0.500 0.283
O 1a 0.805 0.000 0.443
O 1b 0.193 0.500 0.557
O 1a 0.913 0.000 0.716
O 1b 0.791 0.500 0.272
O 1a 0.991 0.000 0.420
O 1b 0.006 0.500 0.579
O 1a 0.205 0.000 0.727
O 1b 0.584 0.500 0.283
O 1a 0.305 0.000 0.443
O 1b 0.693 0.500 0.557
O 1a 0.411 0.000 0.715
O 1b 0.292 0.500 0.272
O 1a 0.492 0.000 0.420
O 1b 0.507 0.500 0.581
O 1a 0.706 0.000 0.730
Na has 5 or 6 O at 2.26–2.73 Å; Cu has 4 O at 1.85–1.91 Å; Ag has 0 or 1 O at 2.20–2.32 Å; Au has 0 or 1 O at 2.19 Å.
Volume 13.22 Å³/atom. Energy +5.8 meV/atom.
By those neighbours, the Na polyhedra share edges with one another and form chains; the Cu polyhedra share edges with one another and form chains; no two Ag share an anion; no two Au share an anion. All the bonds between cations and anions together form isolated groups and sheets.

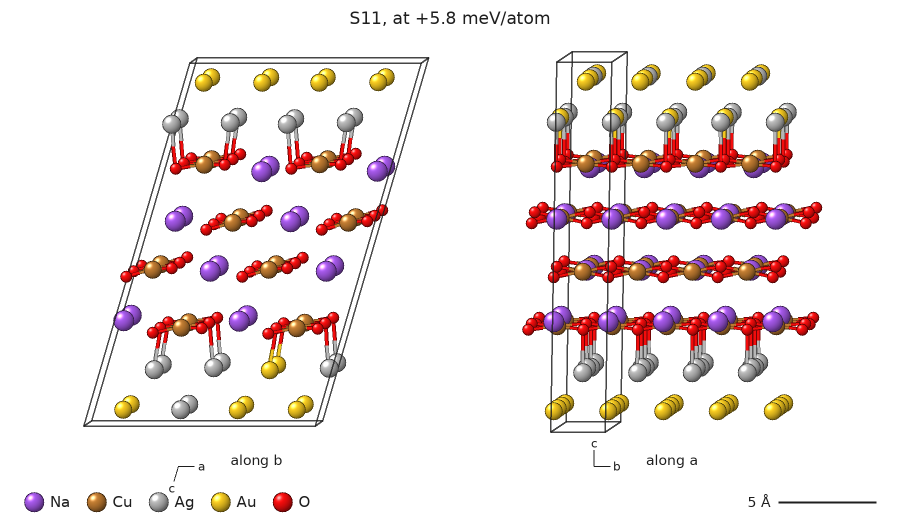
S11, at +5.8 meV/atom, seen along b (left) and along a (right), with its conventional cell outlined. The bonds of Na are left out.

S12, with 48 atoms in the cell that was calculated:
Pm; a 6.000, b 2.819, c 37.521, α 90.0, β 90.8, γ 90.0
Na 1a 0.167 0.000 0.147
Na 1b 0.891 0.500 0.713
Na 1a 0.635 0.000 0.284
Na 1b 0.360 0.500 0.850
Na 1a 0.167 0.000 0.648
Na 1b 0.893 0.500 0.212
Na 1a 0.633 0.000 0.785
Na 1b 0.360 0.500 0.349
Cu 1b 0.864 0.500 0.859
Cu 1a 0.661 0.000 0.138
Cu 1b 0.395 0.500 0.715
Cu 1a 0.131 0.000 0.283
Cu 1b 0.866 0.500 0.359
Cu 1a 0.661 0.000 0.638
Cu 1b 0.397 0.500 0.214
Cu 1a 0.129 0.000 0.783
Ag 1a 0.626 0.000 0.418
Ag 1b 0.902 0.500 0.579
Ag 1a 0.139 0.000 0.421
Ag 1b 0.391 0.500 0.577
Ag 1b 0.883 0.500 0.472
Ag 1b 0.900 0.500 0.079
Ag 1a 0.630 0.000 0.917
Ag 1b 0.392 0.500 0.076
Au 1b 0.884 0.500 0.971
Au 1a 0.647 0.000 0.025
Au 1b 0.392 0.500 0.972
Au 1a 0.146 0.000 0.920
Au 1a 0.138 0.000 0.025
Au 1a 0.646 0.000 0.526
Au 1b 0.391 0.500 0.472
Au 1a 0.139 0.000 0.525
O 1b 0.874 0.500 0.640
O 1a 0.594 0.000 0.220
O 1b 0.931 0.500 0.777
O 1a 0.653 0.000 0.357
O 1b 0.449 0.500 0.635
O 1a 0.199 0.000 0.208
O 1b 0.326 0.500 0.789
O 1a 0.078 0.000 0.363
O 1b 0.874 0.500 0.140
O 1a 0.593 0.000 0.721
O 1b 0.934 0.500 0.277
O 1a 0.652 0.000 0.856
O 1b 0.449 0.500 0.134
O 1a 0.197 0.000 0.709
O 1b 0.329 0.500 0.288
O 1a 0.078 0.000 0.863
Na has 5 or 6 O at 2.26–2.73 Å; Cu has 4 O at 1.85–1.91 Å; Ag has 0 or 1 O at 2.20–2.32 Å; Au has 0 or 1 O at 2.19 Å.
Volume 13.22 Å³/atom. Energy +5.9 meV/atom.
By those neighbours, the Na polyhedra share edges with one another and form chains; the Cu polyhedra share edges with one another and form chains; no two Ag share an anion; no two Au share an anion. All the bonds between cations and anions together form isolated groups and sheets.

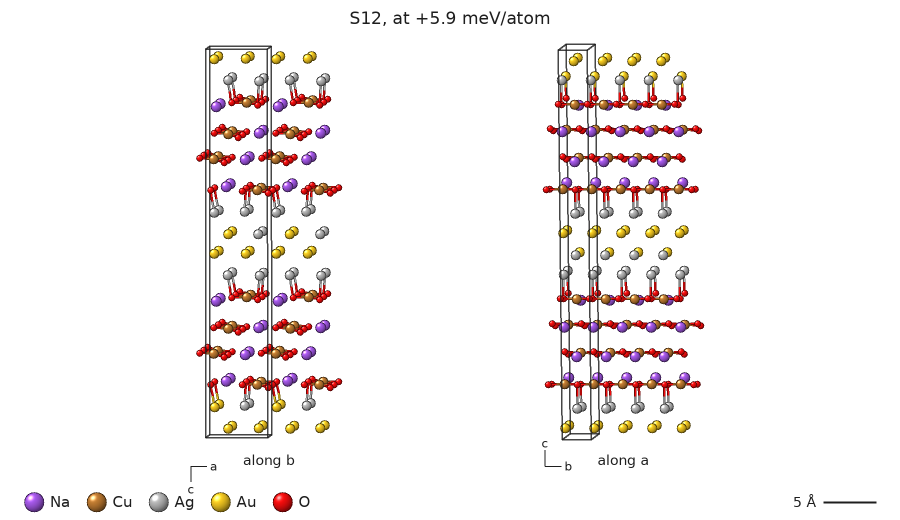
S12, at +5.9 meV/atom, seen along b (left) and along a (right), with its conventional cell outlined. The bonds of Na are left out.

S13, with 48 atoms in the cell that was calculated:
Pm; a 11.996, b 2.817, c 19.634, α 90.0, β 106.9, γ 90.0
Na 1a 0.948 0.000 0.298
Na 1b 0.149 0.500 0.428
Na 1a 0.850 0.000 0.572
Na 1b 0.052 0.500 0.702
Na 1a 0.447 0.000 0.298
Na 1b 0.649 0.500 0.428
Na 1a 0.350 0.000 0.572
Na 1b 0.553 0.500 0.703
Cu 1b 0.308 0.500 0.722
Cu 1a 0.691 0.000 0.279
Cu 1b 0.899 0.500 0.432
Cu 1a 0.100 0.000 0.569
Cu 1b 0.809 0.500 0.721
Cu 1a 0.190 0.000 0.278
Cu 1b 0.399 0.500 0.432
Cu 1a 0.600 0.000 0.569
Ag 1a 0.989 0.000 0.840
Ag 1b 0.011 0.500 0.160
Ag 1a 0.588 0.000 0.054
Ag 1a 0.235 0.000 0.844
Ag 1b 0.766 0.500 0.157
Ag 1b 0.511 0.500 0.162
Ag 1a 0.737 0.000 0.843
Ag 1b 0.265 0.500 0.154
Au 1b 0.415 0.500 0.945
Au 1b 0.162 0.500 0.947
Au 1a 0.837 0.000 0.053
Au 1a 0.492 0.000 0.840
Au 1b 0.913 0.500 0.946
Au 1a 0.086 0.000 0.053
Au 1b 0.661 0.500 0.947
Au 1a 0.344 0.000 0.053
O 1b 0.086 0.500 0.282
O 1a 0.806 0.000 0.443
O 1b 0.194 0.500 0.557
O 1a 0.914 0.000 0.717
O 1b 0.793 0.500 0.272
O 1a 0.993 0.000 0.420
O 1b 0.007 0.500 0.580
O 1a 0.205 0.000 0.728
O 1b 0.586 0.500 0.284
O 1a 0.306 0.000 0.443
O 1b 0.693 0.500 0.557
O 1a 0.414 0.000 0.718
O 1b 0.293 0.500 0.271
O 1a 0.492 0.000 0.420
O 1b 0.507 0.500 0.581
O 1a 0.706 0.000 0.727
Na has 5 or 6 O at 2.25–2.75 Å; Cu has 4 O at 1.85–1.91 Å; Ag has 0 or 1 O at 2.20–2.31 Å; Au has 0 or 1 O at 2.30 Å.
Volume 13.23 Å³/atom. Energy +6.2 meV/atom.
By those neighbours, the Na polyhedra share edges with one another and form chains; the Cu polyhedra share edges with one another and form chains; no two Ag share an anion; no two Au share an anion. All the bonds between cations and anions together form isolated groups and sheets.

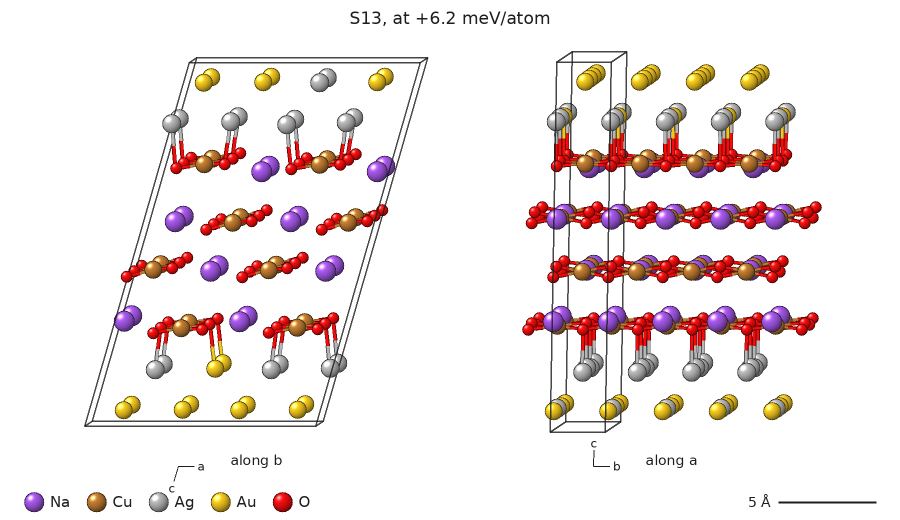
S13, at +6.2 meV/atom, seen along b (left) and along a (right), with its conventional cell outlined. The bonds of Na are left out.

S14, with 48 atoms in the cell that was calculated:
P1; a 5.635, b 6.611, c 18.911, α 85.9, β 81.4, γ 64.8
Na 0.338 0.043 0.299
Na 0.661 0.772 0.426
Na 0.208 0.041 0.562
Na 0.758 0.307 0.698
Na 0.832 0.055 0.299
Na 0.159 0.772 0.426
Na 0.705 0.039 0.569
Na 0.251 0.319 0.698
Cu 0.499 0.808 0.716
Cu 0.595 0.545 0.283
Cu 0.907 0.279 0.425
Cu 0.956 0.542 0.564
Cu 0.998 0.808 0.716
Cu 0.096 0.545 0.282
Cu 0.407 0.279 0.425
Cu 0.456 0.542 0.564
Ag 0.564 0.054 0.836
Ag 0.039 0.286 0.156
Ag 0.819 0.541 0.841
Ag 0.284 0.791 0.160
Ag 0.387 0.800 0.945
Ag 0.537 0.290 0.156
Ag 0.314 0.548 0.842
Ag 0.783 0.792 0.160
Au 0.640 0.292 0.945
Au 0.710 0.547 0.052
Au 0.061 0.055 0.839
Au 0.463 0.040 0.054
Au 0.141 0.294 0.945
Au 0.211 0.545 0.051
Au 0.886 0.800 0.945
Au 0.963 0.040 0.054
O 0.966 0.334 0.274
O 0.258 0.075 0.428
O 0.611 0.742 0.554
O 0.154 0.019 0.714
O 0.228 0.758 0.284
O 0.059 0.478 0.421
O 0.801 0.341 0.575
O 0.840 0.598 0.723
O 0.445 0.334 0.274
O 0.757 0.076 0.428
O 0.111 0.742 0.554
O 0.637 0.018 0.710
O 0.748 0.758 0.284
O 0.560 0.479 0.420
O 0.300 0.343 0.576
O 0.360 0.597 0.723
Na has 5 or 6 O at 2.25–2.66 Å; Cu has 4 O at 1.85–1.94 Å; Ag has 0 or 1 O at 2.22–2.37 Å; Au has 0 or 1 O at 2.37 Å.
Volume 13.13 Å³/atom. Energy +6.5 meV/atom.
By those neighbours, the Na polyhedra share corners and edges with one another and form chains; the Cu polyhedra share edges with one another and form chains; no two Ag share an anion; no two Au share an anion. All the bonds between cations and anions together form isolated groups and sheets.

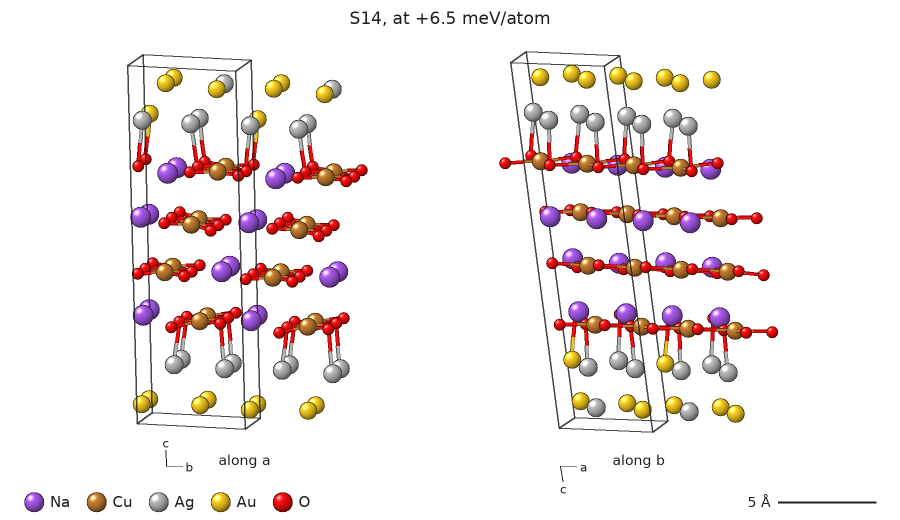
S14, at +6.5 meV/atom, seen along a (left) and along b (right), with its conventional cell outlined. The bonds of Na are left out.

S15, with 48 atoms in the cell that was calculated:
P1; a 5.639, b 6.619, c 18.854, α 85.9, β 81.4, γ 64.8
Na 0.508 0.283 0.698
Na 0.182 0.565 0.571
Na 0.136 0.298 0.431
Na 0.085 0.029 0.299
Na 0.002 0.295 0.698
Na 0.680 0.565 0.571
Na 0.635 0.297 0.431
Na 0.590 0.019 0.299
Cu 0.343 0.529 0.282
Cu 0.245 0.793 0.715
Cu 0.934 0.059 0.572
Cu 0.385 0.795 0.434
Cu 0.844 0.529 0.282
Cu 0.745 0.793 0.715
Cu 0.434 0.059 0.572
Cu 0.886 0.795 0.433
Ag 0.022 0.799 0.157
Ag 0.302 0.052 0.842
Ag 0.276 0.284 0.162
Ag 0.056 0.547 0.837
Ag 0.802 0.052 0.842
Ag 0.629 0.794 0.946
Ag 0.772 0.293 0.162
Ag 0.557 0.547 0.837
Au 0.197 0.051 0.053
Au 0.129 0.794 0.946
Au 0.953 0.540 0.054
Au 0.376 0.302 0.944
Au 0.522 0.802 0.155
Au 0.698 0.050 0.053
Au 0.451 0.540 0.054
Au 0.877 0.299 0.944
O 0.375 0.004 0.724
O 0.084 0.262 0.569
O 0.230 0.595 0.443
O 0.205 0.318 0.288
O 0.112 0.580 0.713
O 0.282 0.860 0.576
O 0.041 0.995 0.422
O 0.484 0.740 0.272
O 0.895 0.004 0.724
O 0.584 0.261 0.569
O 0.730 0.595 0.443
O 0.688 0.319 0.287
O 0.592 0.580 0.713
O 0.781 0.859 0.577
O 0.541 0.994 0.422
O 0.000 0.739 0.276
Na has 5 or 6 O at 2.25–2.70 Å; Cu has 4 O at 1.85–1.94 Å; Ag has 0 or 1 O at 2.22–2.35 Å; Au has 0 or 1 O at 2.22 Å.
Volume 13.12 Å³/atom. Energy +6.5 meV/atom.
By those neighbours, the Na polyhedra share corners and edges with one another and form chains; the Cu polyhedra share edges with one another and form chains; no two Ag share an anion; no two Au share an anion. All the bonds between cations and anions together form isolated groups and sheets.

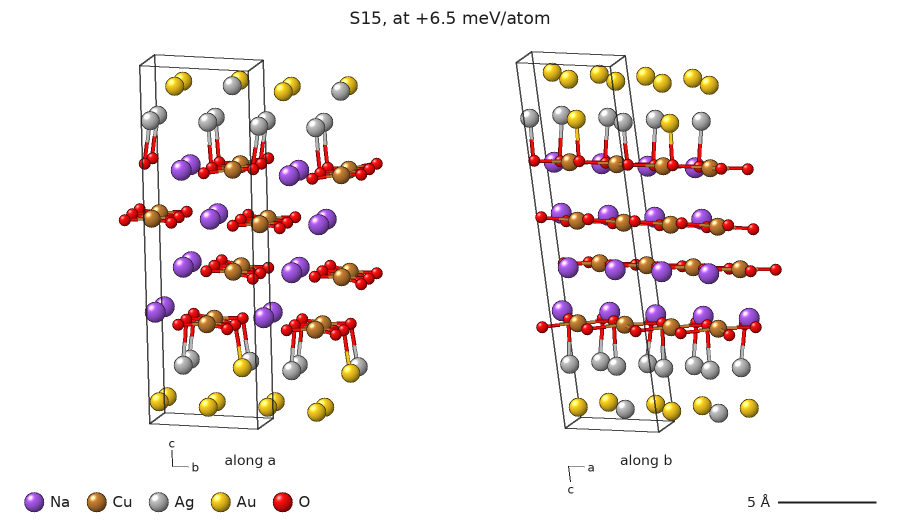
S15, at +6.5 meV/atom, seen along a (left) and along b (right), with its conventional cell outlined. The bonds of Na are left out.

S16, with 48 atoms in the cell that was calculated:
Pm; a 12.012, b 2.824, c 19.453, α 90.0, β 107.6, γ 90.0
Na 1a 0.973 0.000 0.197
Na 1b 0.549 0.500 0.071
Na 1a 0.344 0.000 0.928
Na 1b 0.140 0.500 0.797
Na 1a 0.473 0.000 0.197
Na 1b 0.049 0.500 0.071
Na 1a 0.843 0.000 0.927
Na 1b 0.640 0.500 0.798
Cu 1b 0.384 0.500 0.779
Cu 1a 0.734 0.000 0.213
Cu 1b 0.795 0.500 0.070
Cu 1a 0.094 0.000 0.932
Cu 1b 0.883 0.500 0.780
Cu 1a 0.234 0.000 0.215
Cu 1b 0.295 0.500 0.069
Cu 1a 0.594 0.000 0.933
Ag 1b 0.670 0.500 0.333
Ag 1a 0.205 0.000 0.659
Ag 1b 0.928 0.500 0.339
Ag 1a 0.705 0.000 0.662
Ag 1b 0.173 0.500 0.336
Ag 1b 0.779 0.500 0.553
Ag 1a 0.457 0.000 0.653
Ag 1b 0.427 0.500 0.341
Au 1b 0.276 0.500 0.551
Au 1a 0.101 0.000 0.443
Au 1a 0.961 0.000 0.655
Au 1b 0.027 0.500 0.550
Au 1a 0.847 0.000 0.442
Au 1a 0.605 0.000 0.442
Au 1b 0.536 0.500 0.551
Au 1a 0.352 0.000 0.446
O 1b 0.625 0.500 0.210
O 1a 0.895 0.000 0.067
O 1b 0.999 0.500 0.942
O 1a 0.280 0.000 0.784
O 1b 0.844 0.500 0.222
O 1a 0.698 0.000 0.074
O 1b 0.188 0.500 0.921
O 1a 0.986 0.000 0.771
O 1b 0.126 0.500 0.212
O 1a 0.394 0.000 0.067
O 1b 0.499 0.500 0.942
O 1a 0.779 0.000 0.785
O 1b 0.345 0.500 0.223
O 1a 0.198 0.000 0.074
O 1b 0.688 0.500 0.922
O 1a 0.485 0.000 0.771
Na has 5 or 6 O at 2.25–2.67 Å; Cu has 4 O at 1.85–1.92 Å; Ag has 0 or 1 O at 2.19–2.32 Å; Au has 0 or 1 O at 2.18 Å.
Volume 13.10 Å³/atom. Energy +6.7 meV/atom.

S17, with 48 atoms in the cell that was calculated:
P1; a 2.815, b 5.994, c 37.618, α 90.9, β 90.0, γ 90.0
Na 0.830 0.692 0.899
Na 0.333 0.419 0.964
Na 0.828 0.665 0.536
Na 0.327 0.392 0.601
Na 0.833 0.195 0.399
Na 0.329 0.922 0.465
Na 0.835 0.161 0.036
Na 0.337 0.888 0.101
Cu 0.327 0.898 0.611
Cu 0.830 0.185 0.890
Cu 0.333 0.922 0.966
Cu 0.828 0.161 0.535
Cu 0.337 0.394 0.110
Cu 0.833 0.689 0.390
Cu 0.329 0.426 0.466
Cu 0.835 0.657 0.034
Ag 0.827 0.661 0.670
Ag 0.328 0.926 0.829
Ag 0.827 0.163 0.672
Ag 0.837 0.155 0.170
Ag 0.336 0.421 0.328
Ag 0.837 0.660 0.172
Ag 0.336 0.926 0.330
Ag 0.336 0.917 0.223
Au 0.327 0.913 0.724
Au 0.828 0.669 0.777
Au 0.328 0.433 0.830
Au 0.327 0.422 0.723
Au 0.827 0.176 0.777
Au 0.336 0.408 0.224
Au 0.836 0.164 0.277
Au 0.836 0.672 0.276
O 0.330 0.974 0.887
O 0.833 0.120 0.971
O 0.328 0.963 0.529
O 0.827 0.685 0.609
O 0.330 0.399 0.892
O 0.833 0.723 0.960
O 0.328 0.360 0.540
O 0.827 0.110 0.614
O 0.333 0.477 0.386
O 0.829 0.623 0.472
O 0.335 0.460 0.029
O 0.837 0.181 0.108
O 0.333 0.902 0.392
O 0.829 0.227 0.460
O 0.335 0.856 0.040
O 0.837 0.606 0.114
Na has 5 or 6 O at 2.25–2.75 Å; Cu has 4 O at 1.85–1.90 Å; Ag has 0 or 1 O at 2.21–2.32 Å; Au has 0 or 1 O at 2.32 Å.
Volume 13.22 Å³/atom. Energy +6.9 meV/atom.

S18, with 48 atoms in the cell that was calculated:
Pm; a 12.006, b 2.822, c 18.561, α 90.0, β 90.5, γ 90.0
Na 1a 0.128 0.000 0.202
Na 1b 0.489 0.500 0.076
Na 1a 0.122 0.000 0.933
Na 1b 0.260 0.500 0.802
Na 1a 0.629 0.000 0.202
Na 1b 0.989 0.500 0.076
Na 1a 0.623 0.000 0.933
Na 1b 0.761 0.500 0.802
Cu 1b 0.007 0.500 0.784
Cu 1a 0.376 0.000 0.218
Cu 1b 0.242 0.500 0.075
Cu 1a 0.374 0.000 0.937
Cu 1b 0.508 0.500 0.785
Cu 1a 0.875 0.000 0.220
Cu 1b 0.742 0.500 0.075
Cu 1a 0.874 0.000 0.937
Ag 1a 0.130 0.000 0.665
Ag 1b 0.500 0.500 0.338
Ag 1b 0.250 0.500 0.555
Ag 1b 0.245 0.500 0.344
Ag 1a 0.628 0.000 0.665
Ag 1b 0.997 0.500 0.340
Ag 1a 0.873 0.000 0.658
Ag 1b 0.746 0.500 0.347
Au 1b 0.006 0.500 0.557
Au 1a 0.123 0.000 0.447
Au 1a 0.373 0.000 0.660
Au 1a 0.375 0.000 0.447
Au 1b 0.499 0.500 0.557
Au 1a 0.619 0.000 0.448
Au 1b 0.746 0.500 0.555
Au 1a 0.877 0.000 0.451
O 1b 0.483 0.500 0.215
O 1a 0.141 0.000 0.072
O 1b 0.474 0.500 0.947
O 1a 0.113 0.000 0.790
O 1b 0.269 0.500 0.227
O 1a 0.341 0.000 0.079
O 1b 0.275 0.500 0.926
O 1a 0.401 0.000 0.778
O 1b 0.983 0.500 0.217
O 1a 0.641 0.000 0.072
O 1b 0.974 0.500 0.947
O 1a 0.615 0.000 0.789
O 1b 0.769 0.500 0.229
O 1a 0.841 0.000 0.080
O 1b 0.775 0.500 0.926
O 1a 0.902 0.000 0.776
Na has 5 or 6 O at 2.25–2.68 Å; Cu has 4 O at 1.85–1.91 Å; Ag has 0 or 1 O at 2.19–2.33 Å; Au has 0 or 1 O at 2.21 Å.
Volume 13.10 Å³/atom. Energy +7.0 meV/atom.

S19, with 48 atoms in the cell that was calculated:
P1; a 5.620, b 6.606, c 19.112, α 85.6, β 81.6, γ 64.8
Na 0.066 0.573 0.295
Na 0.612 0.851 0.426
Na 0.161 0.109 0.569
Na 0.708 0.386 0.700
Na 0.561 0.584 0.295
Na 0.111 0.851 0.426
Na 0.662 0.110 0.568
Na 0.215 0.373 0.700
Cu 0.456 0.875 0.716
Cu 0.320 0.084 0.276
Cu 0.862 0.348 0.428
Cu 0.912 0.612 0.566
Cu 0.957 0.875 0.715
Cu 0.820 0.084 0.276
Cu 0.362 0.348 0.428
Cu 0.411 0.612 0.566
Ag 0.600 0.355 0.944
Ag 0.750 0.842 0.157
Ag 0.998 0.352 0.152
Ag 0.021 0.122 0.835
Ag 0.100 0.354 0.944
Ag 0.250 0.842 0.157
Ag 0.280 0.599 0.839
Ag 0.498 0.352 0.152
Au 0.348 0.858 0.942
Au 0.425 0.098 0.050
Au 0.774 0.608 0.842
Au 0.172 0.606 0.050
Au 0.851 0.858 0.942
Au 0.927 0.096 0.050
Au 0.522 0.114 0.839
Au 0.672 0.606 0.050
O 0.682 0.873 0.281
O 0.205 0.150 0.440
O 0.569 0.810 0.554
O 0.094 0.085 0.708
O 0.959 0.295 0.269
O 0.019 0.546 0.416
O 0.754 0.414 0.578
O 0.818 0.664 0.723
O 0.164 0.873 0.281
O 0.705 0.150 0.440
O 0.068 0.810 0.554
O 0.614 0.085 0.710
O 0.478 0.295 0.269
O 0.519 0.547 0.416
O 0.255 0.413 0.578
O 0.298 0.666 0.721
Na has 5 or 6 O at 2.25–2.69 Å (uncounted ones from 2.76); Cu has 4 O at 1.84–1.94 Å; Ag has 0 or 1 O at 2.24–2.40 Å; Au has 0 or 1 O at 2.25–2.45 Å.
Volume 13.23 Å³/atom. Energy +7.2 meV/atom.

S20, with 48 atoms in the cell that was calculated:
P1; a 5.613, b 6.603, c 19.152, α 85.6, β 81.6, γ 64.8
Na 0.066 0.573 0.294
Na 0.612 0.850 0.426
Na 0.161 0.108 0.569
Na 0.708 0.385 0.699
Na 0.561 0.584 0.295
Na 0.111 0.851 0.426
Na 0.662 0.108 0.569
Na 0.215 0.372 0.699
Cu 0.455 0.875 0.715
Cu 0.320 0.085 0.275
Cu 0.862 0.348 0.428
Cu 0.912 0.612 0.565
Cu 0.956 0.874 0.714
Cu 0.820 0.085 0.275
Cu 0.362 0.348 0.428
Cu 0.412 0.612 0.565
Ag 0.600 0.357 0.944
Ag 0.750 0.842 0.157
Ag 0.777 0.607 0.839
Ag 0.997 0.354 0.151
Ag 0.100 0.356 0.944
Ag 0.251 0.842 0.157
Ag 0.277 0.607 0.839
Ag 0.497 0.354 0.151
Au 0.351 0.857 0.942
Au 0.426 0.098 0.050
Au 0.021 0.121 0.838
Au 0.172 0.607 0.049
Au 0.851 0.857 0.942
Au 0.926 0.098 0.050
Au 0.521 0.120 0.839
Au 0.672 0.608 0.049
O 0.683 0.873 0.280
O 0.205 0.149 0.440
O 0.569 0.809 0.553
O 0.095 0.083 0.706
O 0.959 0.295 0.268
O 0.020 0.546 0.415
O 0.754 0.414 0.578
O 0.817 0.665 0.722
O 0.164 0.873 0.280
O 0.705 0.150 0.440
O 0.069 0.809 0.553
O 0.616 0.083 0.706
O 0.478 0.295 0.268
O 0.519 0.547 0.415
O 0.255 0.413 0.578
O 0.296 0.665 0.722
Na has 5 or 6 O at 2.25–2.60 Å; Cu has 4 O at 1.84–1.93 Å; Ag has 0 or 1 O at 2.24–2.34 Å; Au has 0 or 1 O at 2.53 Å.
Volume 13.24 Å³/atom. Energy +7.4 meV/atom.

S178, with 48 atoms in the cell that was calculated:
P1; a 5.581, b 6.256, c 21.022, α 90.5, β 93.8, γ 116.5
Na 0.621 0.980 0.121
Na 0.837 0.985 0.976
Na 0.320 0.319 0.237
Na 0.550 0.986 0.829
Na 0.121 0.980 0.121
Na 0.337 0.985 0.976
Na 0.820 0.319 0.237
Na 0.055 0.995 0.829
Cu 0.289 0.488 0.779
Cu 0.573 0.819 0.249
Cu 0.356 0.479 0.066
Cu 0.572 0.484 0.920
Cu 0.789 0.488 0.779
Cu 0.073 0.819 0.249
Cu 0.856 0.479 0.066
Cu 0.072 0.484 0.920
Ag 0.374 0.212 0.672
Ag 0.652 0.417 0.371
Ag 0.627 0.720 0.670
Ag 0.902 0.919 0.369
Ag 0.875 0.212 0.672
Ag 0.152 0.417 0.371
Ag 0.128 0.720 0.670
Ag 0.402 0.919 0.369
Au 0.717 0.449 0.571
Au 0.309 0.184 0.467
Au 0.970 0.954 0.572
Au 0.561 0.686 0.471
Au 0.218 0.449 0.572
Au 0.809 0.184 0.467
Au 0.470 0.953 0.572
Au 0.061 0.686 0.471
O 0.728 0.615 0.280
O 0.715 0.696 0.064
O 0.214 0.266 0.923
O 0.437 0.263 0.778
O 0.409 0.009 0.215
O 0.500 0.263 0.071
O 0.430 0.701 0.917
O 0.660 0.711 0.775
O 0.228 0.615 0.280
O 0.215 0.696 0.064
O 0.714 0.267 0.924
O 0.916 0.263 0.778
O 0.909 0.009 0.215
O 0.000 0.263 0.071
O 0.930 0.701 0.918
O 0.139 0.711 0.775
Na has 4 or 6 O at 2.26–2.55 Å; Cu has 4 O at 1.83–1.93 Å; Ag has 1 O at 2.22–2.47 Å.
Volume 13.64 Å³/atom. Energy +27.2 meV/atom.
By those neighbours, the Na polyhedra share corners, edges and faces with one another and form chains; the Cu polyhedra share edges with one another and form chains; the Ag polyhedra share corners with one another and form isolated groups; no two Au share an anion. All the bonds between cations and anions together form isolated groups and sheets.

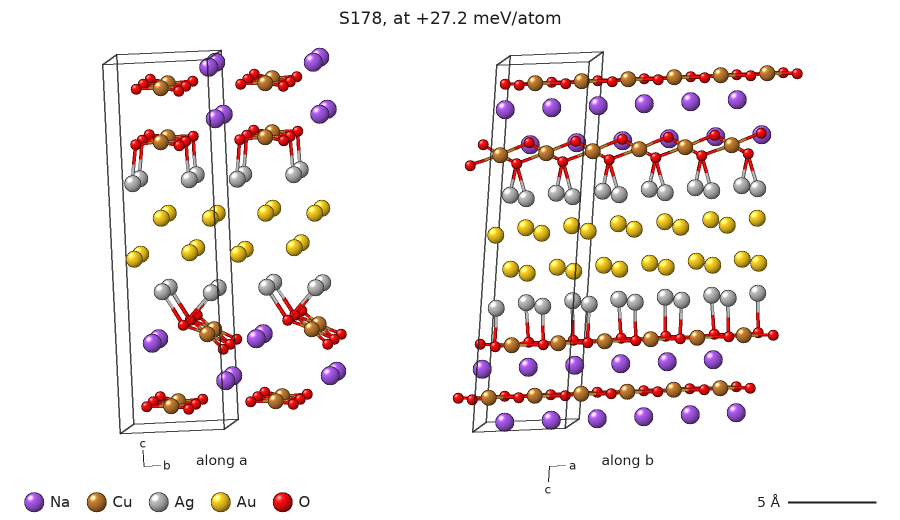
S178, at +27.2 meV/atom, seen along a (left) and along b (right), with its conventional cell outlined. The bonds of Na are left out.

S233, with 48 atoms in the cell that was calculated:
P1; a 5.535, b 6.256, c 22.413, α 85.3, β 86.5, γ 63.8
Na 0.987 0.832 0.173
Na 0.377 0.117 0.041
Na 0.007 0.414 0.931
Na 0.901 0.694 0.798
Na 0.483 0.840 0.173
Na 0.884 0.108 0.040
Na 0.514 0.405 0.930
Na 0.405 0.687 0.797
Cu 0.161 0.203 0.742
Cu 0.227 0.325 0.229
Cu 0.122 0.621 0.060
Cu 0.769 0.901 0.911
Cu 0.661 0.203 0.741
Cu 0.727 0.325 0.229
Cu 0.620 0.622 0.060
Cu 0.270 0.899 0.911
Ag 0.672 0.716 0.669
Ag 0.086 0.527 0.389
Ag 0.713 0.813 0.301
Ag 0.173 0.716 0.669
Ag 0.583 0.533 0.390
Ag 0.196 0.759 0.485
Ag 0.216 0.813 0.301
Ag 0.831 0.037 0.390
Au 0.061 0.483 0.580
Au 0.698 0.758 0.485
Au 0.332 0.033 0.392
Au 0.808 0.990 0.580
Au 0.945 0.262 0.484
Au 0.561 0.483 0.580
Au 0.307 0.990 0.580
Au 0.447 0.259 0.484
O 0.860 0.547 0.229
O 0.963 0.435 0.034
O 0.411 0.088 0.937
O 0.804 0.424 0.745
O 0.082 0.104 0.224
O 0.760 0.816 0.086
O 0.131 0.705 0.885
O 0.517 0.981 0.742
O 0.371 0.548 0.229
O 0.479 0.434 0.033
O 0.928 0.087 0.937
O 0.294 0.424 0.745
O 0.595 0.104 0.224
O 0.274 0.816 0.086
O 0.616 0.706 0.885
O 0.026 0.981 0.742
Na has 5 or 6 O at 2.26–2.43 Å; Cu has 4 O at 1.82–1.91 Å; Ag has 0 or 2 O at 2.26–2.30 Å; Ag–Ag contacts of 2.75 Å.
Volume 14.45 Å³/atom. Energy +35.2 meV/atom.
By those neighbours, the Na polyhedra share corners, edges and faces with one another and form chains; the Cu polyhedra share edges with one another and form chains; no two Ag share an anion; no two Au share an anion. All the bonds between cations and anions together form isolated groups and sheets.

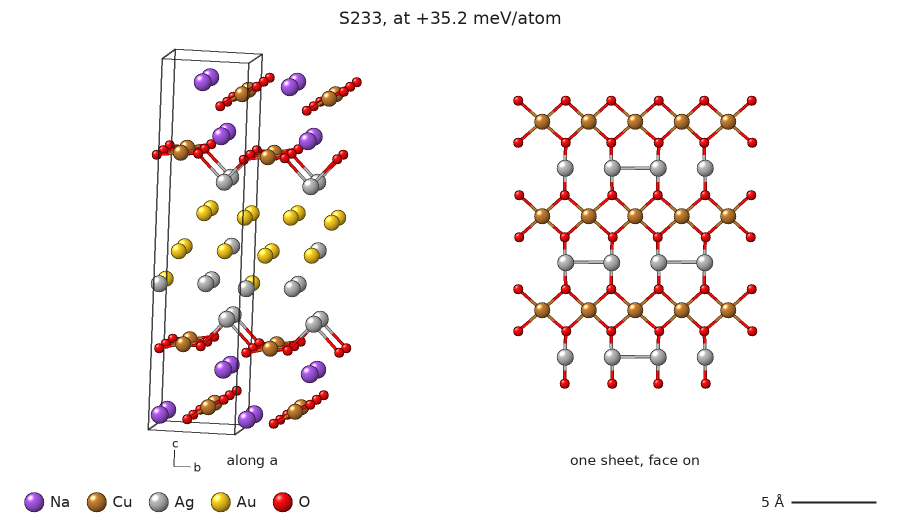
S233, at +35.2 meV/atom, seen along a (left) and as one sheet, face on (right), with its conventional cell outlined. The bonds of Na are left out.

S274, with 48 atoms in the cell that was calculated:
P1; a 5.540, b 6.259, c 22.390, α 91.8, β 93.5, γ 116.3
Na 0.517 0.757 0.172
Na 0.590 0.968 0.039
Na 0.932 0.209 0.930
Na 0.001 0.416 0.796
Na 0.012 0.749 0.171
Na 0.084 0.959 0.038
Na 0.425 0.199 0.928
Na 0.502 0.419 0.795
Cu 0.230 0.902 0.740
Cu 0.287 0.269 0.227
Cu 0.352 0.483 0.058
Cu 0.165 0.687 0.909
Cu 0.730 0.901 0.740
Cu 0.787 0.269 0.227
Cu 0.851 0.482 0.058
Cu 0.663 0.685 0.909
Ag 0.700 0.377 0.668
Ag 0.467 0.551 0.387
Ag 0.818 0.793 0.299
Ag 0.201 0.379 0.668
Ag 0.970 0.557 0.388
Ag 0.381 0.830 0.484
Ag 0.315 0.793 0.299
Ag 0.722 0.060 0.389
Au 0.542 0.609 0.578
Au 0.880 0.830 0.484
Au 0.221 0.056 0.390
Au 0.289 0.100 0.578
Au 0.631 0.333 0.481
Au 0.043 0.607 0.578
Au 0.788 0.100 0.578
Au 0.130 0.330 0.481
O 0.642 0.493 0.228
O 0.486 0.282 0.031
O 0.012 0.885 0.935
O 0.588 0.124 0.744
O 0.417 0.046 0.223
O 0.704 0.690 0.084
O 0.796 0.478 0.883
O 0.874 0.680 0.740
O 0.155 0.493 0.228
O 0.003 0.282 0.032
O 0.529 0.886 0.936
O 0.097 0.125 0.743
O 0.930 0.046 0.223
O 0.219 0.690 0.084
O 0.311 0.478 0.883
O 0.364 0.680 0.741
Na has 5 or 6 O at 2.26–2.43 Å; Cu has 4 O at 1.82–1.91 Å; Ag has 0 or 2 O at 2.25–2.30 Å; Ag–Ag contacts of 2.75 Å.
Volume 14.45 Å³/atom. Energy +38.3 meV/atom.
By those neighbours, the Na polyhedra share corners, edges and faces with one another and form chains; the Cu polyhedra share edges with one another and form chains; no two Ag share an anion; no two Au share an anion. All the bonds between cations and anions together form isolated groups and sheets.

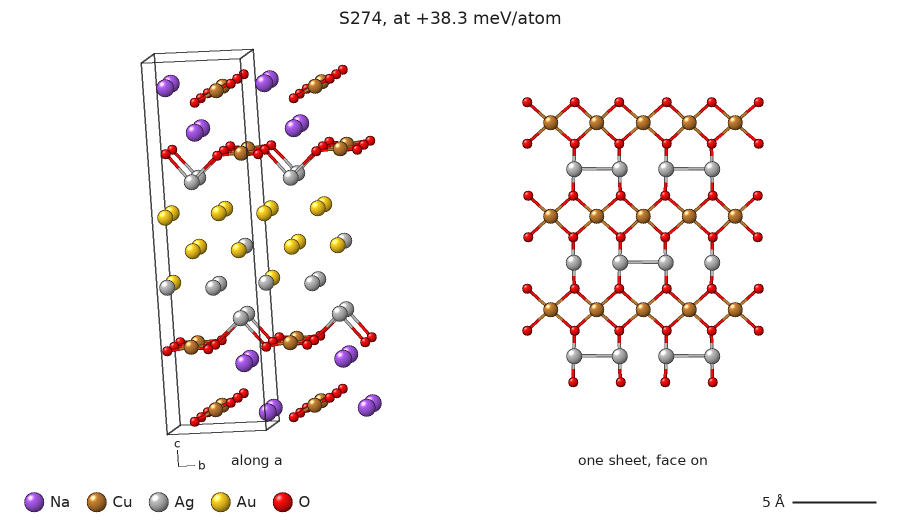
S274, at +38.3 meV/atom, seen along a (left) and as one sheet, face on (right), with its conventional cell outlined. The bonds of Na are left out.

S306, with 48 atoms in the cell that was calculated:
P1; a 5.555, b 6.270, c 22.550, α 90.5, β 96.5, γ 116.3
Na 0.478 0.745 0.172
Na 0.528 0.964 0.041
Na 0.848 0.205 0.931
Na 0.095 0.413 0.790
Na 0.973 0.736 0.172
Na 0.021 0.954 0.040
Na 0.342 0.197 0.930
Na 0.599 0.424 0.789
Cu 0.318 0.904 0.739
Cu 0.259 0.257 0.227
Cu 0.292 0.477 0.059
Cu 0.078 0.683 0.912
Cu 0.818 0.904 0.738
Cu 0.760 0.257 0.228
Cu 0.791 0.475 0.059
Cu 0.577 0.683 0.912
Ag 0.775 0.383 0.666
Ag 0.487 0.564 0.389
Ag 0.604 0.623 0.579
Ag 0.807 0.782 0.299
Ag 0.238 0.065 0.388
Ag 0.273 0.383 0.666
Ag 0.304 0.782 0.299
Ag 0.740 0.071 0.387
Au 0.918 0.841 0.484
Au 0.348 0.112 0.577
Au 0.666 0.340 0.481
Au 0.990 0.567 0.390
Au 0.102 0.619 0.577
Au 0.421 0.841 0.484
Au 0.850 0.117 0.576
Au 0.169 0.340 0.481
O 0.613 0.479 0.227
O 0.420 0.274 0.033
O 0.933 0.884 0.936
O 0.674 0.128 0.742
O 0.390 0.034 0.225
O 0.649 0.684 0.084
O 0.709 0.476 0.889
O 0.965 0.680 0.740
O 0.126 0.479 0.227
O 0.938 0.275 0.033
O 0.446 0.885 0.936
O 0.190 0.128 0.742
O 0.903 0.034 0.224
O 0.165 0.684 0.084
O 0.220 0.476 0.889
O 0.449 0.680 0.740
Na has 5 or 6 O at 2.25–2.43 Å; Cu has 4 O at 1.82–1.92 Å; Ag has 0 or 2 O at 2.26–2.30 Å.
Volume 14.55 Å³/atom. Energy +41.3 meV/atom.
By those neighbours, the Na polyhedra share corners, edges and faces with one another and form chains; the Cu polyhedra share edges with one another and form chains; no two Ag share an anion; no two Au share an anion. All the bonds between cations and anions together form isolated groups and sheets.

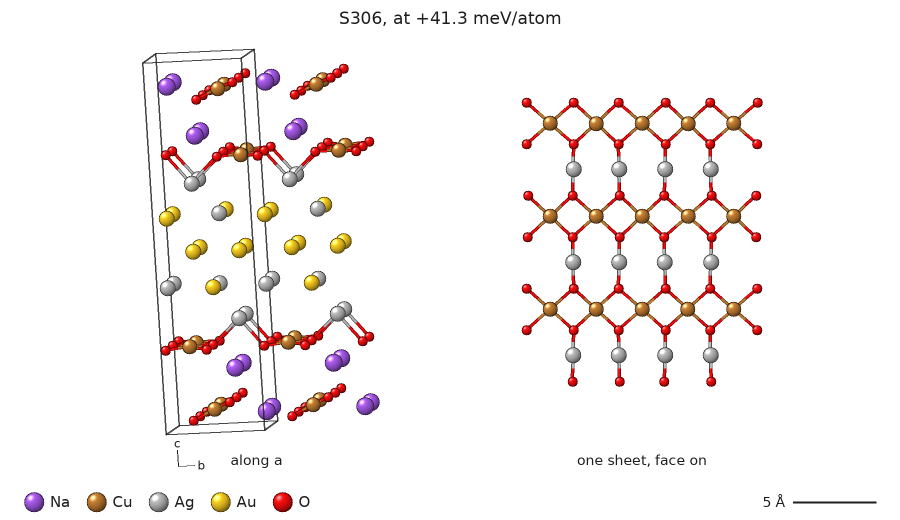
S306, at +41.3 meV/atom, seen along a (left) and as one sheet, face on (right), with its conventional cell outlined. The bonds of Na are left out.

S313, with 24 atoms in the cell that was calculated:
P1; a 2.783, b 5.569, c 21.415, α 91.5, β 93.7, γ 90.0
Na 0.444 0.568 0.245
Na 0.755 0.207 0.857
Na 0.328 0.218 0.001
Na 0.389 0.227 0.131
Cu 0.449 0.068 0.256
Cu 0.211 0.702 0.780
Cu 0.784 0.712 0.920
Cu 0.360 0.725 0.068
Ag 0.007 0.159 0.375
Ag 0.656 0.942 0.672
Ag 0.009 0.657 0.376
Ag 0.656 0.433 0.673
Au 0.558 0.920 0.475
Au 0.108 0.181 0.575
Au 0.556 0.418 0.471
Au 0.107 0.676 0.575
O 0.709 0.920 0.777
O 0.283 0.492 0.919
O 0.860 0.950 0.069
O 0.932 0.259 0.221
O 0.709 0.484 0.778
O 0.283 0.931 0.918
O 0.861 0.499 0.070
O 0.965 0.862 0.287
Na has 4 or 6 O at 2.26–2.54 Å; Cu has 4 O at 1.85–1.93 Å; Ag has 1 O at 2.25–2.46 Å; Ag–Ag contacts of 2.74 Å.
Volume 13.79 Å³/atom. Energy +42.0 meV/atom.
By those neighbours, the Na polyhedra share corners, edges and faces with one another and form chains; the Cu polyhedra share edges with one another and form chains; the Ag polyhedra share corners with one another and form isolated groups; no two Au share an anion. All the bonds between cations and anions together form isolated groups and sheets.

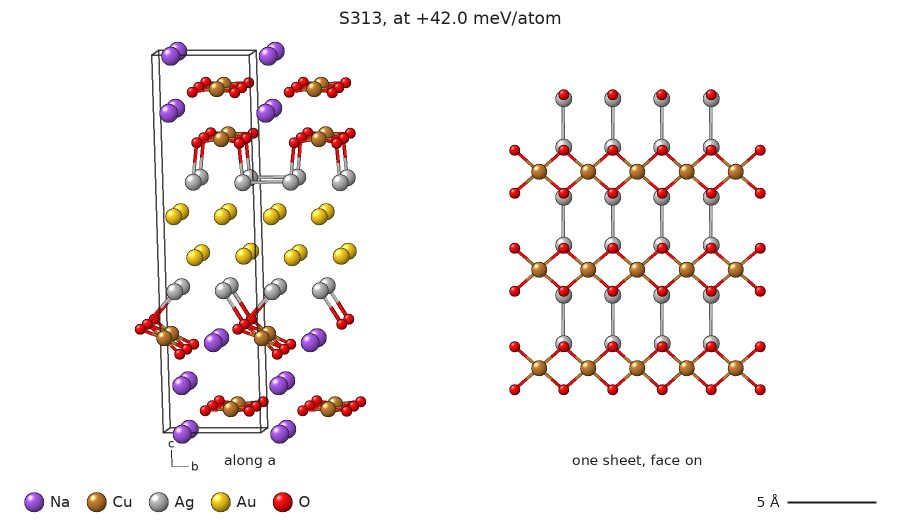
S313, at +42.0 meV/atom, seen along a (left) and as one sheet, face on (right), with its conventional cell outlined. The bonds of Na are left out.

The lowest state's formation energy from the elements is -0.702 eV per atom. It lies at +61.9 meV/atom against the lowest mixture of the competing phases that were tried. At 0 K in this potential, NaCuAgAuO2 is unstable against decomposition into NaCuO2 and AgAu. In this potential, at 100, 200, 300, 450, 600, 750 and 900 K NaCuAgAuO2 is unstable, and would split into AgAu and NaCuO2.
